# The electronic structure of Mn2Zn3Cu2Ni2Cl18, state by state (part 1 of 2)

The nominal charges in Mn2Zn3Cu2Ni2Cl18 are Mn +2, Zn +2, Cu +2, Ni +2 and Cl -1. A search with a learned interatomic potential found its low states, of which a few were chosen to stand for the rest. The states were relaxed in DFT (VASP 6.6.1, r²SCAN+rVV10, PAW, a cutoff of 600 eV, no spin-orbit coupling and no U), keeping their symmetry. They were picked by the potential's energies, as the lowest states of the close polymorphs and of some unlike ones, with samples of the orderings, so some low states are left out. The relaxations used a coarser k-mesh than the final energies and bands. Spins started parallel, so other magnetic orders weren't tried here. A structure is given by its space group, its conventional cell in Å and degrees, and one atom of each site, with its Wyckoff position and fractional coordinates. Wave vectors and meshes refer to the primitive cell that was calculated, which isn't always the one printed. An atom's neighbours are those within 1.2 times the distance of its nearest, with each distance scaled by the two atoms' covalent radii, and any within the sum of those radii.

F1-1, one ordering of polymorph F1, has 54 atoms in the cell that was calculated.
Its relaxation, from the learned potential's structure, with the volume in Å³/atom, the pressure in GPa, the largest force in eV/Å and the energy in meV/atom above the last step's:
20.987 -0.01 0.090 +0.19
21.380 -0.36 0.090 +0.76
20.902 +0.12 0.033 0.00
Relaxed:
P1; a 6.822, b 9.115, c 18.296, α 90.6, β 91.9, γ 96.9
Mn 0.669 0.670 0.332
Mn 0.002 0.003 0.332
Mn 0.339 0.337 0.332
Mn 0.179 0.175 0.504
Zn 0.819 0.832 0.162
Zn 0.153 0.167 0.162
Zn 0.851 0.840 0.504
Zn 0.534 0.505 0.504
Zn 0.713 0.669 0.668
Zn 0.634 0.664 0.997
Cu 0.354 0.344 0.671
Cu 0.150 0.166 0.835
Cu 0.490 0.498 0.834
Cu 0.833 0.834 0.834
Ni 0.973 0.996 0.998
Ni 0.485 0.498 0.162
Ni 0.304 0.328 0.998
Ni 0.018 0.011 0.672
Cl 0.681 0.920 0.392
Cl 0.796 0.582 0.107
Cl 0.656 0.421 0.270
Cl 0.834 0.081 0.217
Cl 0.991 0.240 0.050
Cl 0.509 0.260 0.448
Cl 0.013 0.256 0.390
Cl 0.136 0.919 0.105
Cl 0.990 0.753 0.272
Cl 0.174 0.416 0.216
Cl 0.319 0.569 0.053
Cl 0.845 0.595 0.447
Cl 0.353 0.585 0.394
Cl 0.470 0.257 0.106
Cl 0.324 0.086 0.273
Cl 0.499 0.743 0.215
Cl 0.659 0.912 0.051
Cl 0.169 0.923 0.448
Cl 0.138 0.390 0.890
Cl 0.338 0.104 0.623
Cl 0.184 0.946 0.780
Cl 0.365 0.578 0.723
Cl 0.537 0.753 0.559
Cl 0.964 0.753 0.944
Cl 0.471 0.722 0.887
Cl 0.704 0.434 0.612
Cl 0.512 0.279 0.776
Cl 0.703 0.915 0.724
Cl 0.856 0.084 0.562
Cl 0.287 0.084 0.944
Cl 0.802 0.054 0.890
Cl 0.026 0.774 0.615
Cl 0.858 0.610 0.781
Cl 0.007 0.242 0.729
Cl 0.210 0.426 0.565
Cl 0.618 0.411 0.942
Mn has 6 Cl at 2.50–2.54 Å; Zn has 6 Cl at 2.36–2.65 Å; Cu has 5 or 6 Cl at 2.27–2.72 Å (uncounted ones from 2.77); Ni has 6 Cl at 2.35–2.45 Å.
By those neighbours, the Mn polyhedra share edges with one another and form chains; the Zn polyhedra share edges with one another and form isolated groups; the Cu polyhedra share corners and edges with one another and form isolated groups; the Ni polyhedra share edges with one another and form isolated groups. All the bonds between cations and anions together form sheets.

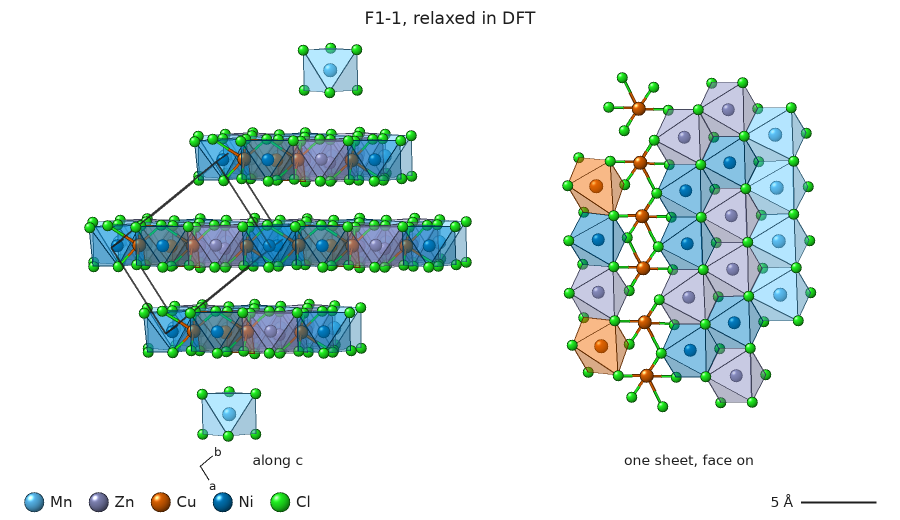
F1-1, relaxed in DFT, seen along c (left) and as one sheet, face on (right), with its conventional cell outlined. Polyhedra are drawn round Mn, Zn, Cu and Ni where four to nine neighbours enclose it.

Volume 20.90 Å³/atom. Energy +0.1 meV/atom above DFT's lowest, where the learned potential had 0.0 above its own lowest of these.
On the final k-mesh, 4×3×2, the largest force is 0.032 eV/Å.
The gap is 0.56 eV, and the smallest direct one 0.82 eV.
The valence top lies at k = (0.000, 0.000, 0.000) in the calculated cell's axes in the up spin, and is 64% Mn d and 35% Cl p. Its inverse masses along x, y and z are 0.42, 0.90 and 0.00 per electron mass.
The conduction bottom lies at k = (0.500, 0.000, 0.000) in the calculated cell's axes in the down spin, and is 74% Cu d and 24% Cl p. Its inverse masses along x, y and z are 0.01, 0.01 and 0.01 per electron mass.
The net moment's size is 32.00 μB for the 54 atoms, with Cl 0.00 to 0.14, Mn 4.38, Ni 1.60 and Cu 0.54 in the atoms' spheres.
The relaxation and the bands in r²SCAN+rVV10 took 12386 s on 60 CPU cores (Intel(R) Xeon(R) Processor).
The density of states per eV and atom, smeared by 0.1 eV, against the energy in eV from the valence top. An orbital's share counts only what lies in the atoms' spheres. Energies with no states are left out. Columns: total, Cl p, Mn d, Ni d, Cu s, Cu d, Zn s, Zn d, up, down.
-6.6: 0.07 0.00 0.00 0.00 0.00 0.00 0.00 0.06 0.04 0.03
-6.4: 1.41 0.07 0.00 0.00 0.00 0.00 0.00 1.16 0.75 0.65
-6.2: 2.31 0.10 0.00 0.00 0.00 0.00 0.01 1.90 1.14 1.17
-6.0: 1.59 0.04 0.00 0.00 0.00 0.00 0.00 1.41 0.76 0.83
-5.8: 0.22 0.01 0.00 0.00 0.00 0.00 0.00 0.18 0.11 0.11
-5.6: 0.27 0.05 0.00 0.01 0.01 0.01 0.02 0.04 0.19 0.08
-5.4: 0.54 0.12 0.00 0.01 0.01 0.02 0.04 0.06 0.31 0.23
-5.2: 0.75 0.16 0.00 0.02 0.02 0.08 0.03 0.06 0.48 0.27
-5.0: 0.93 0.20 0.01 0.07 0.02 0.11 0.02 0.05 0.64 0.29
-4.8: 1.10 0.25 0.01 0.15 0.01 0.05 0.01 0.05 0.78 0.32
-4.6: 1.12 0.28 0.02 0.11 0.01 0.03 0.01 0.04 0.65 0.47
-4.4: 1.06 0.28 0.02 0.06 0.00 0.04 0.00 0.04 0.49 0.57
-4.2: 0.93 0.24 0.04 0.05 0.00 0.04 0.00 0.03 0.48 0.45
-4.0: 0.87 0.23 0.06 0.04 0.00 0.05 0.00 0.03 0.50 0.37
-3.8: 0.93 0.25 0.08 0.04 0.00 0.08 0.00 0.02 0.56 0.37
-3.6: 0.97 0.27 0.04 0.04 0.00 0.12 0.00 0.02 0.50 0.47
-3.4: 1.07 0.31 0.03 0.04 0.00 0.13 0.00 0.02 0.52 0.55
-3.2: 1.21 0.36 0.03 0.05 0.00 0.14 0.00 0.02 0.59 0.63
-3.0: 1.37 0.41 0.04 0.07 0.00 0.15 0.00 0.02 0.60 0.76
-2.8: 1.35 0.41 0.04 0.08 0.00 0.17 0.00 0.02 0.60 0.75
-2.6: 1.36 0.38 0.04 0.10 0.00 0.23 0.00 0.02 0.62 0.74
-2.4: 1.54 0.37 0.06 0.19 0.00 0.32 0.00 0.02 0.83 0.71
-2.2: 1.44 0.32 0.10 0.24 0.00 0.27 0.00 0.02 0.85 0.59
-2.0: 1.33 0.30 0.13 0.21 0.00 0.23 0.00 0.02 0.75 0.58
-1.8: 1.55 0.37 0.24 0.16 0.00 0.22 0.00 0.05 0.85 0.70
-1.6: 1.50 0.40 0.20 0.12 0.00 0.18 0.00 0.06 0.82 0.67
-1.4: 1.18 0.32 0.10 0.19 0.00 0.13 0.00 0.05 0.58 0.60
-1.2: 0.92 0.18 0.02 0.40 0.00 0.07 0.00 0.02 0.24 0.68
-1.0: 0.86 0.21 0.01 0.27 0.00 0.10 0.00 0.01 0.51 0.35
-0.8: 0.55 0.16 0.01 0.08 0.00 0.11 0.00 0.00 0.53 0.02
-0.6: 0.38 0.11 0.01 0.03 0.00 0.11 0.00 0.00 0.28 0.10
-0.4: 0.33 0.07 0.05 0.01 0.00 0.11 0.00 0.00 0.12 0.21
-0.2: 0.51 0.11 0.23 0.01 0.00 0.03 0.00 0.00 0.46 0.05
0.0: 0.19 0.04 0.10 0.00 0.00 0.00 0.00 0.00 0.19 0.00
0.4: 0.02 0.00 0.00 0.00 0.00 0.01 0.00 0.00 0.00 0.02
0.6: 0.13 0.03 0.00 0.00 0.00 0.07 0.00 0.00 0.00 0.13
0.8: 0.19 0.04 0.00 0.00 0.00 0.10 0.00 0.00 0.00 0.19
1.0: 0.03 0.01 0.00 0.00 0.00 0.02 0.00 0.00 0.00 0.03
1.8: 0.05 0.00 0.00 0.04 0.00 0.00 0.00 0.00 0.00 0.05
2.0: 0.41 0.04 0.00 0.31 0.00 0.00 0.00 0.00 0.00 0.41
2.2: 0.25 0.02 0.00 0.18 0.00 0.00 0.00 0.00 0.00 0.25
2.4: 0.03 0.00 0.00 0.02 0.00 0.00 0.00 0.00 0.00 0.03
3.0: 0.05 0.00 0.03 0.00 0.00 0.00 0.00 0.00 0.00 0.05
3.2: 0.17 0.00 0.11 0.00 0.00 0.00 0.00 0.00 0.00 0.17
3.4: 0.22 0.00 0.16 0.00 0.00 0.00 0.01 0.00 0.00 0.22
3.6: 0.31 0.01 0.23 0.00 0.00 0.00 0.01 0.00 0.00 0.31
3.8: 0.24 0.00 0.19 0.00 0.00 0.00 0.00 0.00 0.00 0.24
4.0: 0.12 0.00 0.09 0.00 0.00 0.00 0.00 0.00 0.01 0.11
4.2: 0.15 0.01 0.09 0.00 0.00 0.00 0.01 0.00 0.03 0.12
4.4: 0.54 0.04 0.30 0.00 0.00 0.00 0.06 0.00 0.12 0.42
4.6: 0.64 0.08 0.18 0.00 0.00 0.00 0.16 0.00 0.25 0.39
4.8: 0.43 0.07 0.05 0.00 0.00 0.00 0.14 0.00 0.14 0.29
5.0: 0.09 0.02 0.01 0.00 0.00 0.00 0.03 0.00 0.01 0.09
5.4: 0.02 0.00 0.00 0.00 0.00 0.00 0.00 0.00 0.02 0.00
5.6: 0.06 0.01 0.00 0.00 0.01 0.00 0.00 0.00 0.06 0.00
5.8: 0.18 0.02 0.00 0.00 0.02 0.00 0.00 0.00 0.16 0.01
6.0: 0.35 0.04 0.00 0.00 0.05 0.00 0.00 0.00 0.24 0.11
6.2: 0.42 0.05 0.00 0.00 0.06 0.00 0.00 0.00 0.27 0.15
6.4: 0.45 0.05 0.00 0.00 0.06 0.00 0.00 0.00 0.27 0.18
6.6: 0.38 0.04 0.00 0.00 0.03 0.00 0.00 0.00 0.17 0.20
6.8: 0.35 0.02 0.00 0.00 0.01 0.00 0.00 0.00 0.15 0.20
7.0: 0.39 0.02 0.00 0.00 0.00 0.00 0.00 0.00 0.20 0.19
7.2: 0.52 0.03 0.00 0.00 0.00 0.00 0.00 0.00 0.25 0.27
7.4: 0.57 0.03 0.00 0.00 0.00 0.00 0.00 0.00 0.25 0.32
7.6: 0.54 0.04 0.00 0.00 0.00 0.00 0.00 0.00 0.21 0.33
7.8: 0.44 0.03 0.00 0.00 0.00 0.00 0.00 0.00 0.17 0.27
8.0: 0.40 0.03 0.00 0.00 0.00 0.00 0.00 0.00 0.20 0.20
8.2: 0.40 0.03 0.00 0.00 0.00 0.00 0.00 0.00 0.22 0.18
8.4: 0.45 0.03 0.00 0.00 0.00 0.00 0.00 0.00 0.25 0.20
8.6: 0.57 0.03 0.01 0.00 0.00 0.00 0.00 0.00 0.33 0.24
8.8: 0.67 0.04 0.01 0.00 0.00 0.00 0.00 0.01 0.35 0.32

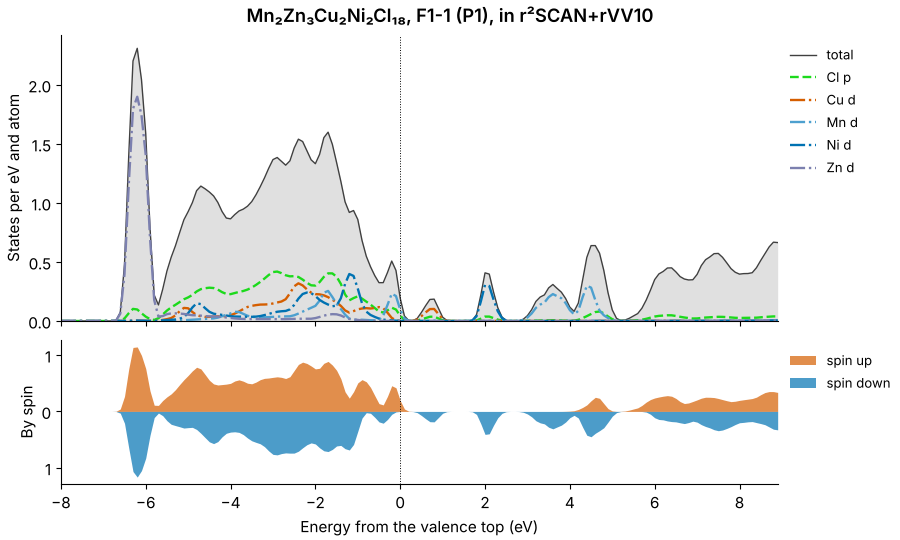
Density of states of F1-1, smeared by 0.1 eV. The gap on the k-mesh is 0.56 eV. The valence top has most weight on Mn d, and the conduction bottom on Cu d. No bands along a path were calculated for this cell of 54 atoms.

F1-1054, an ordering of polymorph F1, has 54 atoms in the cell that was calculated.
Its relaxation, from the learned potential's structure, with the volume in Å³/atom, the pressure in GPa, the largest force in eV/Å and the energy in meV/atom above the last step's:
20.975 -0.27 0.706 +21.27
20.650 +0.05 0.705 +21.31
20.849 +0.12 0.476 +9.61
20.881 +0.40 0.402 +6.57
20.827 +0.38 0.387 +5.27
20.839 +0.17 0.233 +4.48
20.841 -0.05 0.640 +5.18
20.869 -0.02 0.300 +2.94
20.895 +0.13 0.394 +2.37
20.892 +0.10 0.248 +2.30
20.921 +0.11 0.197 +1.45
20.928 +0.12 0.423 +1.45
20.942 +0.18 0.398 +1.00
20.947 +0.05 0.140 +0.39
20.946 +0.07 0.154 +0.22
20.948 +0.15 0.081 +0.16
20.957 +0.04 0.094 +0.12
20.957 +0.10 0.135 +0.10
21.306 -0.19 0.127 +0.40
20.924 +0.18 0.043 +0.04
20.990 +0.12 0.016 0.00
Relaxed:
P1; a 6.871, b 9.107, c 18.255, α 90.7, β 91.8, γ 96.9
Mn 0.993 0.997 0.001
Mn 0.330 0.335 0.001
Mn 0.474 0.500 0.831
Mn 0.188 0.169 0.171
Zn 0.201 0.168 0.496
Zn 0.324 0.330 0.663
Zn 0.154 0.160 0.830
Zn 0.806 0.834 0.831
Zn 0.498 0.510 0.501
Zn 0.659 0.669 0.002
Cu 0.022 0.005 0.333
Cu 0.996 0.996 0.662
Cu 0.838 0.838 0.500
Cu 0.641 0.666 0.667
Ni 0.674 0.677 0.337
Ni 0.358 0.342 0.333
Ni 0.510 0.510 0.170
Ni 0.835 0.835 0.171
Cl 0.678 0.908 0.397
Cl 0.819 0.595 0.117
Cl 0.667 0.437 0.280
Cl 0.859 0.075 0.230
Cl 0.009 0.250 0.059
Cl 0.516 0.271 0.443
Cl 0.041 0.248 0.382
Cl 0.149 0.911 0.117
Cl 0.987 0.763 0.283
Cl 0.202 0.427 0.225
Cl 0.348 0.587 0.061
Cl 0.829 0.603 0.447
Cl 0.359 0.585 0.386
Cl 0.509 0.267 0.115
Cl 0.368 0.104 0.280
Cl 0.527 0.752 0.225
Cl 0.674 0.914 0.062
Cl 0.181 0.934 0.435
Cl 0.152 0.404 0.887
Cl 0.350 0.098 0.606
Cl 0.130 0.915 0.771
Cl 0.295 0.561 0.720
Cl 0.495 0.741 0.562
Cl 0.971 0.747 0.942
Cl 0.494 0.750 0.892
Cl 0.655 0.435 0.614
Cl 0.471 0.243 0.777
Cl 0.641 0.895 0.720
Cl 0.857 0.073 0.553
Cl 0.315 0.081 0.943
Cl 0.832 0.079 0.885
Cl 0.998 0.773 0.604
Cl 0.799 0.589 0.772
Cl 0.993 0.226 0.714
Cl 0.174 0.409 0.549
Cl 0.652 0.424 0.945
Mn has 6 Cl at 2.42–2.59 Å; Zn has 6 Cl at 2.36–2.66 Å; Cu has 5 or 6 Cl at 2.27–2.73 Å (uncounted ones from 2.76); Ni has 6 Cl at 2.37–2.44 Å.
By those neighbours, the Mn polyhedra share edges with one another and form isolated groups; the Zn polyhedra share edges with one another and form isolated groups; the Cu polyhedra share corners and edges with one another and form isolated groups; the Ni polyhedra share edges with one another and form isolated groups. All the bonds between cations and anions together form sheets.

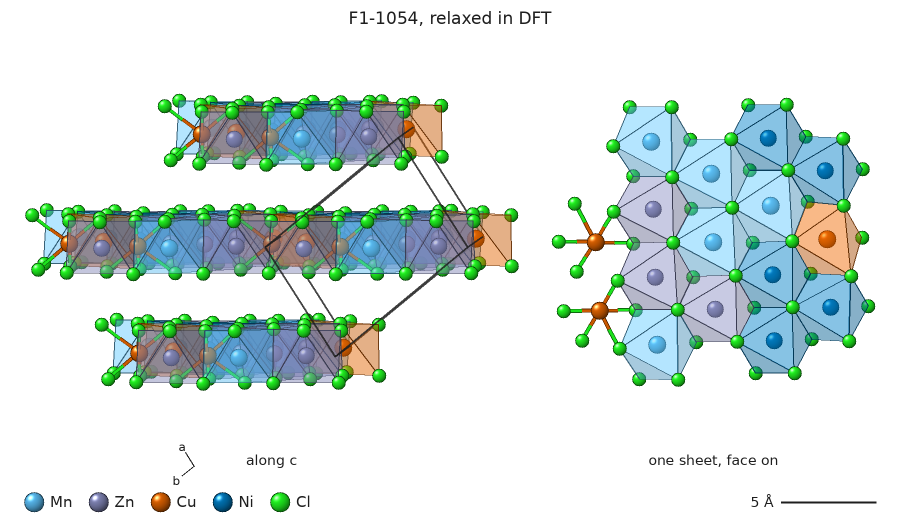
F1-1054, relaxed in DFT, seen along c (left) and as one sheet, face on (right), with its conventional cell outlined. Polyhedra are drawn round Mn, Zn, Cu and Ni where four to nine neighbours enclose it.

Volume 20.99 Å³/atom. Energy +2.5 meV/atom above DFT's lowest, where the learned potential had +2.2 above its own lowest of these.
On the final k-mesh, 4×3×2, the largest force is 0.044 eV/Å.
The gap is 0.41 eV, and the smallest direct one 0.47 eV.
The valence top lies at k = (0.500, 0.000, 0.500) in the calculated cell's axes in the up spin, and is 66% Mn d and 32% Cl p. Its inverse masses along x, y and z are 0.16, 0.22 and 0.30 per electron mass.
The conduction bottom lies at k = (0.500, 0.333, 0.500) in the calculated cell's axes in the down spin, and is 73% Cu d and 24% Cl p. Its inverse masses along x, y and z are 0.05, 0.06 and 0.01 per electron mass.
The net moment's size is 30.00 μB for the 54 atoms, with Cl -0.05 to 0.13, Ni 1.60, Cu -0.55 to 0.55 and Mn 4.37 in the atoms' spheres.
The relaxation and the bands in r²SCAN+rVV10 took 22598 s on 60 CPU cores (Intel(R) Xeon(R) Processor), not counting earlier runs of it.
The density of states per eV and atom, smeared by 0.1 eV, against the energy in eV from the valence top. An orbital's share counts only what lies in the atoms' spheres. Energies with no states are left out. Columns: total, Cl p, Ni d, Cu s, Cu d, Zn s, Zn d, Mn d, up, down.
-6.8: 0.01 0.00 0.00 0.00 0.00 0.00 0.01 0.00 0.01 0.00
-6.6: 0.59 0.03 0.00 0.00 0.00 0.00 0.49 0.00 0.32 0.27
-6.4: 2.16 0.10 0.00 0.00 0.00 0.01 1.76 0.00 1.10 1.06
-6.2: 1.95 0.06 0.00 0.00 0.00 0.01 1.66 0.00 0.94 1.00
-6.0: 0.82 0.02 0.00 0.00 0.00 0.00 0.73 0.00 0.39 0.42
-5.8: 0.18 0.03 0.00 0.00 0.00 0.01 0.06 0.00 0.13 0.05
-5.6: 0.46 0.10 0.01 0.01 0.02 0.03 0.06 0.00 0.26 0.20
-5.4: 0.65 0.14 0.02 0.01 0.05 0.04 0.07 0.00 0.38 0.27
-5.2: 0.93 0.20 0.06 0.02 0.12 0.03 0.06 0.01 0.59 0.34
-5.0: 1.05 0.23 0.13 0.02 0.07 0.02 0.05 0.01 0.71 0.33
-4.8: 1.08 0.26 0.12 0.01 0.04 0.01 0.04 0.01 0.69 0.39
-4.6: 1.11 0.29 0.07 0.00 0.04 0.01 0.04 0.02 0.55 0.55
-4.4: 0.96 0.26 0.05 0.00 0.04 0.00 0.04 0.02 0.44 0.53
-4.2: 0.79 0.21 0.04 0.00 0.04 0.00 0.03 0.04 0.43 0.36
-4.0: 0.90 0.24 0.04 0.00 0.07 0.00 0.02 0.08 0.57 0.33
-3.8: 1.02 0.27 0.04 0.00 0.11 0.00 0.02 0.07 0.57 0.45
-3.6: 1.02 0.29 0.04 0.00 0.13 0.00 0.02 0.04 0.53 0.50
-3.4: 1.14 0.33 0.05 0.00 0.15 0.00 0.02 0.03 0.56 0.57
-3.2: 1.34 0.40 0.07 0.00 0.16 0.00 0.02 0.03 0.60 0.74
-3.0: 1.45 0.44 0.08 0.00 0.17 0.00 0.02 0.04 0.62 0.83
-2.8: 1.37 0.39 0.09 0.00 0.23 0.00 0.02 0.04 0.61 0.76
-2.6: 1.48 0.36 0.16 0.00 0.33 0.00 0.02 0.05 0.75 0.74
-2.4: 1.51 0.35 0.25 0.00 0.29 0.00 0.02 0.07 0.84 0.67
-2.2: 1.34 0.31 0.24 0.00 0.20 0.00 0.02 0.12 0.82 0.52
-2.0: 1.30 0.32 0.14 0.00 0.20 0.00 0.03 0.15 0.74 0.56
-1.8: 1.50 0.39 0.11 0.00 0.19 0.00 0.05 0.24 0.83 0.67
-1.6: 1.35 0.36 0.17 0.00 0.14 0.00 0.05 0.17 0.71 0.63
-1.4: 1.21 0.27 0.40 0.00 0.08 0.00 0.04 0.06 0.43 0.79
-1.2: 0.84 0.19 0.32 0.00 0.07 0.00 0.01 0.02 0.38 0.46
-1.0: 0.75 0.22 0.13 0.00 0.13 0.00 0.00 0.02 0.56 0.19
-0.8: 0.42 0.12 0.04 0.00 0.11 0.00 0.00 0.01 0.34 0.07
-0.6: 0.24 0.05 0.01 0.00 0.11 0.00 0.00 0.01 0.09 0.15
-0.4: 0.32 0.07 0.00 0.00 0.04 0.00 0.00 0.12 0.24 0.08
-0.2: 0.35 0.08 0.00 0.00 0.00 0.00 0.00 0.17 0.34 0.00
0.0: 0.14 0.03 0.00 0.00 0.00 0.00 0.00 0.07 0.14 0.00
0.2: 0.02 0.00 0.00 0.00 0.01 0.00 0.00 0.00 0.01 0.01
0.4: 0.18 0.04 0.00 0.00 0.10 0.00 0.00 0.00 0.06 0.12
0.6: 0.17 0.03 0.00 0.00 0.10 0.00 0.00 0.00 0.03 0.14
0.8: 0.01 0.00 0.00 0.00 0.00 0.00 0.00 0.00 0.00 0.01
1.6: 0.02 0.00 0.01 0.00 0.00 0.00 0.00 0.00 0.00 0.02
1.8: 0.32 0.03 0.24 0.00 0.00 0.00 0.00 0.00 0.00 0.32
2.0: 0.37 0.04 0.27 0.00 0.00 0.00 0.00 0.00 0.00 0.37
2.2: 0.04 0.00 0.03 0.00 0.00 0.00 0.00 0.00 0.00 0.04
3.0: 0.06 0.00 0.00 0.00 0.00 0.00 0.00 0.04 0.00 0.06
3.2: 0.21 0.00 0.00 0.00 0.00 0.00 0.00 0.14 0.00 0.21
3.4: 0.24 0.01 0.00 0.00 0.00 0.01 0.00 0.17 0.00 0.24
3.6: 0.34 0.01 0.00 0.00 0.00 0.00 0.00 0.26 0.00 0.34
3.8: 0.22 0.00 0.00 0.00 0.00 0.00 0.00 0.17 0.00 0.21
4.0: 0.07 0.00 0.00 0.00 0.00 0.00 0.00 0.05 0.01 0.06
4.2: 0.32 0.03 0.00 0.00 0.00 0.04 0.00 0.16 0.09 0.23
4.4: 0.65 0.06 0.00 0.00 0.00 0.10 0.00 0.29 0.17 0.48
4.6: 0.53 0.07 0.00 0.00 0.00 0.14 0.00 0.13 0.18 0.35
4.8: 0.30 0.05 0.00 0.00 0.00 0.11 0.00 0.02 0.10 0.20
5.0: 0.03 0.00 0.00 0.00 0.00 0.01 0.00 0.00 0.01 0.02
5.2: 0.01 0.00 0.00 0.00 0.00 0.00 0.00 0.00 0.01 0.00
5.4: 0.05 0.00 0.00 0.00 0.00 0.00 0.00 0.00 0.05 0.00
5.6: 0.15 0.02 0.00 0.03 0.00 0.00 0.00 0.00 0.11 0.04
5.8: 0.31 0.03 0.00 0.06 0.00 0.00 0.00 0.00 0.22 0.10
6.0: 0.38 0.04 0.00 0.06 0.00 0.00 0.00 0.00 0.26 0.12
6.2: 0.44 0.05 0.00 0.05 0.00 0.00 0.00 0.00 0.29 0.15
6.4: 0.41 0.04 0.00 0.03 0.00 0.00 0.00 0.00 0.23 0.18
6.6: 0.32 0.03 0.00 0.01 0.00 0.00 0.00 0.00 0.12 0.20
6.8: 0.36 0.02 0.00 0.00 0.00 0.00 0.00 0.00 0.18 0.19
7.0: 0.47 0.03 0.00 0.00 0.00 0.00 0.00 0.00 0.25 0.23
7.2: 0.55 0.03 0.00 0.00 0.00 0.00 0.00 0.00 0.25 0.29
7.4: 0.56 0.03 0.00 0.00 0.00 0.00 0.00 0.00 0.23 0.33
7.6: 0.49 0.03 0.00 0.00 0.00 0.00 0.00 0.00 0.19 0.30
7.8: 0.41 0.03 0.00 0.00 0.00 0.00 0.00 0.00 0.18 0.23
8.0: 0.38 0.02 0.00 0.00 0.00 0.00 0.00 0.00 0.19 0.19
8.2: 0.44 0.03 0.00 0.00 0.00 0.00 0.00 0.00 0.25 0.19
8.4: 0.55 0.03 0.00 0.00 0.00 0.00 0.00 0.00 0.30 0.25
8.6: 0.63 0.04 0.00 0.00 0.00 0.00 0.01 0.01 0.35 0.28
8.8: 0.55 0.03 0.00 0.00 0.00 0.00 0.01 0.01 0.23 0.32
9.0: 0.37 0.02 0.00 0.00 0.00 0.00 0.00 0.01 0.10 0.27
9.2: 0.21 0.01 0.00 0.00 0.00 0.00 0.00 0.00 0.09 0.12

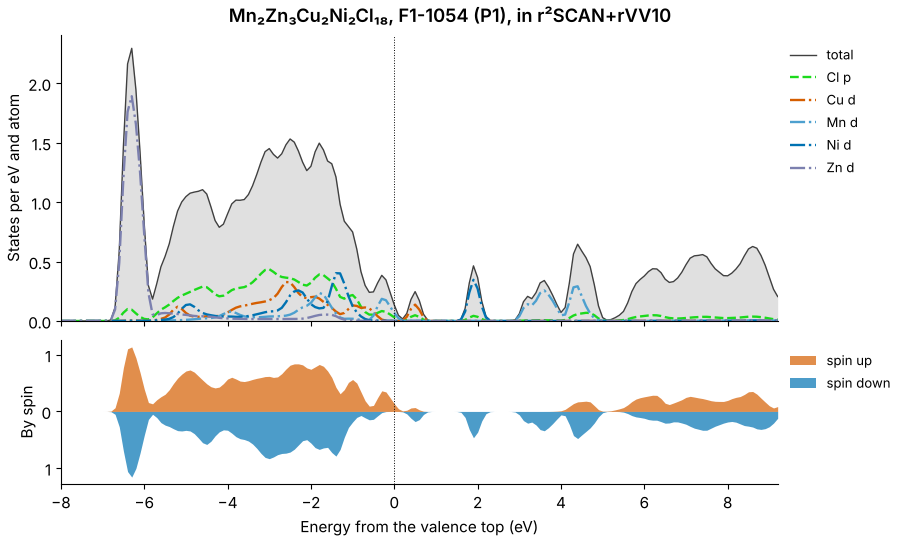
Density of states of F1-1054, smeared by 0.1 eV. The gap on the k-mesh is 0.41 eV. The valence top has most weight on Mn d, and the conduction bottom on Cu d. No bands along a path were calculated for this cell of 54 atoms.

F1-1589, an ordering of polymorph F1, has 54 atoms in the cell that was calculated.
The relaxation didn't finish. Its last structure:
P1; a 6.854, b 9.150, c 18.305, α 90.4, β 90.9, γ 97.5
Mn 0.162 0.170 0.834
Mn 0.168 0.166 0.169
Mn 0.828 0.843 0.502
Mn 0.643 0.676 0.670
Zn 0.671 0.671 0.335
Zn 0.023 0.992 0.332
Zn 0.995 0.001 0.000
Zn 0.339 0.332 0.663
Zn 0.841 0.826 0.163
Zn 0.510 0.504 0.497
Cu 0.352 0.333 0.334
Cu 0.177 0.170 0.501
Cu 0.511 0.501 0.165
Cu 0.969 0.004 0.669
Ni 0.334 0.336 0.000
Ni 0.490 0.503 0.835
Ni 0.812 0.836 0.835
Ni 0.666 0.667 0.999
Cl 0.694 0.925 0.384
Cl 0.845 0.596 0.102
Cl 0.647 0.420 0.275
Cl 0.843 0.068 0.222
Cl 0.021 0.251 0.053
Cl 0.519 0.268 0.436
Cl 0.048 0.247 0.392
Cl 0.159 0.920 0.107
Cl 0.989 0.745 0.277
Cl 0.170 0.400 0.236
Cl 0.358 0.576 0.057
Cl 0.836 0.594 0.445
Cl 0.361 0.598 0.390
Cl 0.499 0.272 0.111
Cl 0.331 0.066 0.277
Cl 0.514 0.729 0.217
Cl 0.675 0.909 0.054
Cl 0.166 0.931 0.449
Cl 0.181 0.420 0.892
Cl 0.334 0.101 0.603
Cl 0.123 0.919 0.774
Cl 0.322 0.569 0.725
Cl 0.498 0.750 0.554
Cl 0.973 0.757 0.941
Cl 0.504 0.743 0.891
Cl 0.657 0.429 0.609
Cl 0.489 0.263 0.778
Cl 0.640 0.915 0.732
Cl 0.835 0.089 0.565
Cl 0.324 0.094 0.947
Cl 0.833 0.078 0.890
Cl 0.984 0.772 0.620
Cl 0.802 0.591 0.784
Cl 0.003 0.241 0.717
Cl 0.184 0.413 0.551
Cl 0.643 0.426 0.944
Mn has 6 Cl at 2.45–2.59 Å; Zn has 6 Cl at 2.37–2.56 Å; Cu has 5 or 6 Cl at 2.28–2.74 Å (uncounted ones from 2.83); Ni has 6 Cl at 2.36–2.45 Å.
By those neighbours, the Mn polyhedra share edges with one another and form isolated groups; the Zn polyhedra share edges with one another and form isolated groups; the Cu polyhedra share corners and edges with one another and form isolated groups; the Ni polyhedra share edges with one another and form isolated groups. All the bonds between cations and anions together form sheets.
Volume 21.07 Å³/atom. Energy +7.5 meV/atom above DFT's lowest, where the learned potential had +3.2 above its own lowest of these.
On the final k-mesh, 3×3×2, the largest force is 0.239 eV/Å.
The gap is 0.24 eV, and the smallest direct one 0.69 eV.
The valence top lies at k = (-0.333, 0.333, 0.000) in the calculated cell's axes in the up spin, and is 66% Mn d and 32% Cl p. Its inverse masses along x, y and z are 0.06, 0.11 and 0.49 per electron mass.
The conduction bottom lies at k = (-0.333, 0.333, 0.500) in the calculated cell's axes in the down spin, and is 75% Cu d and 23% Cl p. Its inverse masses along x, y and z are 0.03, 0.06 and 0.08 per electron mass.
The net moment's size is 31.93 μB for the 54 atoms, with Cl 0.00 to 0.14, Cu 0.55 to 0.56, Ni 1.61 and Mn 4.36 to 4.38 in the atoms' spheres.
The relaxation and the bands in r²SCAN+rVV10 took 19090 s on 60 CPU cores (AMD EPYC), not counting earlier runs of it.

F1-589, an ordering of polymorph F1, has 54 atoms in the cell that was calculated.
Its relaxation, from the learned potential's structure, with the volume in Å³/atom, the pressure in GPa, the largest force in eV/Å and the energy in meV/atom above the last step's:
20.975 -0.27 0.667 +21.16
20.639 +0.03 0.674 +21.18
20.889 +0.06 0.416 +7.92
20.887 +0.10 0.294 +4.89
20.838 +0.23 0.424 +3.32
20.842 +0.45 0.595 +3.97
20.838 +0.28 0.428 +3.11
21.178 +0.01 0.437 +3.22
20.897 +0.25 0.409 +0.73
20.860 +0.12 0.215 +0.20
20.801 +0.21 0.093 +0.06
20.855 +0.19 0.059 +0.02
20.860 +0.37 0.016 +0.01
21.128 -0.14 0.530 +1.24
20.897 +0.09 0.053 0.00
20.887 +0.15 0.021 0.00
Relaxed:
P1; a 6.830, b 9.108, c 18.275, α 90.6, β 91.7, γ 97.0
Mn 0.172 0.168 0.498
Mn 0.029 0.003 0.670
Mn 0.514 0.514 0.838
Mn 0.138 0.162 0.165
Zn 0.655 0.666 0.332
Zn 0.325 0.333 0.331
Zn 0.349 0.341 0.668
Zn 0.839 0.834 0.499
Zn 0.506 0.504 0.500
Zn 0.682 0.671 0.667
Cu 0.992 0.997 0.998
Cu 0.329 0.334 0.001
Cu 0.857 0.842 0.834
Cu 0.649 0.670 0.004
Ni 0.987 0.996 0.331
Ni 0.475 0.498 0.165
Ni 0.194 0.173 0.835
Ni 0.804 0.829 0.166
Cl 0.678 0.914 0.387
Cl 0.787 0.587 0.112
Cl 0.639 0.420 0.273
Cl 0.816 0.067 0.223
Cl 0.966 0.220 0.051
Cl 0.497 0.259 0.441
Cl 0.003 0.243 0.383
Cl 0.117 0.906 0.108
Cl 0.971 0.756 0.275
Cl 0.165 0.417 0.222
Cl 0.301 0.555 0.058
Cl 0.821 0.586 0.442
Cl 0.340 0.581 0.388
Cl 0.470 0.257 0.110
Cl 0.302 0.080 0.279
Cl 0.492 0.740 0.220
Cl 0.639 0.894 0.059
Cl 0.151 0.915 0.439
Cl 0.183 0.409 0.893
Cl 0.349 0.095 0.611
Cl 0.205 0.938 0.781
Cl 0.361 0.591 0.720
Cl 0.521 0.752 0.555
Cl 0.008 0.778 0.941
Cl 0.509 0.755 0.898
Cl 0.670 0.426 0.612
Cl 0.506 0.263 0.780
Cl 0.700 0.915 0.729
Cl 0.850 0.080 0.556
Cl 0.353 0.113 0.945
Cl 0.873 0.081 0.885
Cl 0.000 0.752 0.610
Cl 0.849 0.606 0.781
Cl 0.035 0.258 0.726
Cl 0.189 0.421 0.556
Cl 0.685 0.447 0.950
Mn has 6 Cl at 2.44–2.59 Å; Zn has 6 Cl at 2.43–2.48 Å; Cu has 4 to 6 Cl at 2.26–2.72 Å (uncounted ones from 2.75); Ni has 6 Cl at 2.35–2.46 Å.
By those neighbours, the Mn polyhedra share edges with one another and form isolated groups; the Zn polyhedra share edges with one another and form isolated groups; the Cu polyhedra share corners and edges with one another and form isolated groups; the Ni polyhedra share edges with one another and form isolated groups. All the bonds between cations and anions together form sheets.

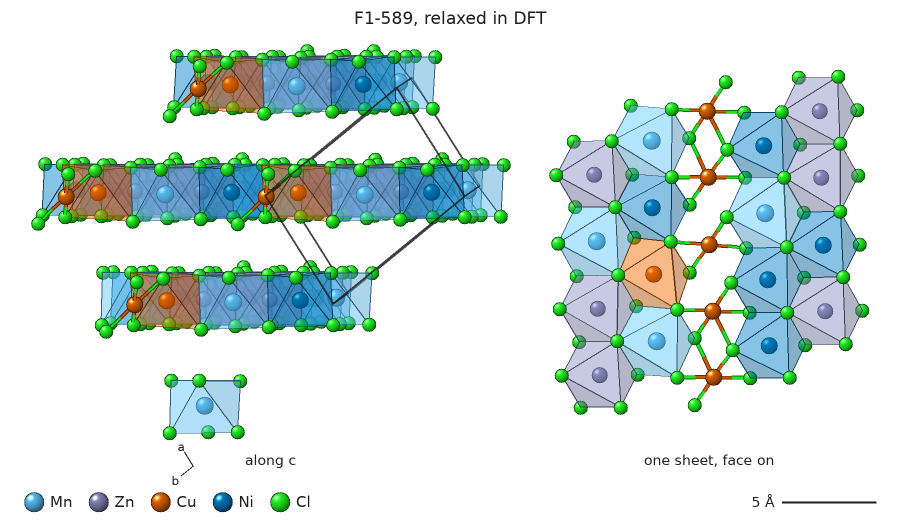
F1-589, relaxed in DFT, seen along c (left) and as one sheet, face on (right), with its conventional cell outlined. Polyhedra are drawn round Mn, Zn, Cu and Ni where four to nine neighbours enclose it.

Volume 20.89 Å³/atom. Energy +1.8 meV/atom above DFT's lowest, where the learned potential had +1.3 above its own lowest of these.
On the final k-mesh, 4×3×2, the largest force is 0.020 eV/Å.
The gap is 0.24 eV, and the smallest direct one 0.78 eV.
The valence top lies at k = (0.500, 0.333, 0.000) in the calculated cell's axes in the up spin, and is 67% Mn d and 31% Cl p. Its inverse masses along x, y and z are 0.03, 0.04 and 0.16 per electron mass.
The conduction bottom lies at k = (0.500, 0.333, 0.000) in the calculated cell's axes in the down spin, and is 74% Cu d and 24% Cl p. Its inverse masses along x, y and z are 0.02, 0.00 and 0.00 per electron mass.
The net moment's size is 32.00 μB for the 54 atoms, with Cl 0.00 to 0.15, Ni 1.60, Mn 4.37 and Cu 0.54 to 0.55 in the atoms' spheres.
The relaxation and the bands in r²SCAN+rVV10 took 12320 s on 60 CPU cores (Intel(R) Xeon(R) Processor), not counting earlier runs of it.
The density of states per eV and atom, smeared by 0.1 eV, against the energy in eV from the valence top. An orbital's share counts only what lies in the atoms' spheres. Energies with no states are left out. Columns: total, Cl p, Zn s, Zn d, Ni d, Mn d, Cu s, Cu d, up, down.
-6.8: 0.31 0.01 0.00 0.26 0.00 0.00 0.00 0.00 0.17 0.14
-6.6: 1.88 0.09 0.01 1.53 0.00 0.00 0.00 0.00 0.97 0.92
-6.4: 1.89 0.06 0.01 1.61 0.00 0.00 0.00 0.00 0.94 0.95
-6.2: 1.40 0.03 0.00 1.27 0.00 0.00 0.00 0.00 0.67 0.73
-6.0: 0.14 0.01 0.00 0.08 0.00 0.00 0.00 0.00 0.09 0.05
-5.8: 0.30 0.07 0.02 0.03 0.01 0.00 0.01 0.01 0.22 0.09
-5.6: 0.63 0.14 0.03 0.06 0.01 0.00 0.02 0.05 0.39 0.24
-5.4: 0.83 0.18 0.04 0.06 0.03 0.00 0.02 0.10 0.50 0.34
-5.2: 0.90 0.20 0.02 0.04 0.09 0.01 0.01 0.08 0.60 0.30
-5.0: 1.06 0.24 0.02 0.04 0.15 0.01 0.01 0.04 0.74 0.32
-4.8: 1.08 0.27 0.01 0.04 0.10 0.02 0.00 0.04 0.65 0.42
-4.6: 1.11 0.29 0.00 0.04 0.06 0.02 0.00 0.04 0.53 0.58
-4.4: 0.85 0.23 0.00 0.03 0.04 0.03 0.00 0.04 0.39 0.46
-4.2: 0.81 0.21 0.00 0.02 0.04 0.05 0.00 0.06 0.46 0.35
-4.0: 0.96 0.25 0.00 0.02 0.04 0.07 0.00 0.10 0.58 0.38
-3.8: 1.03 0.28 0.00 0.02 0.04 0.05 0.00 0.13 0.52 0.51
-3.6: 1.09 0.31 0.00 0.01 0.04 0.04 0.00 0.14 0.54 0.55
-3.4: 1.25 0.37 0.00 0.02 0.06 0.04 0.00 0.14 0.61 0.64
-3.2: 1.37 0.41 0.00 0.01 0.07 0.04 0.00 0.16 0.63 0.74
-3.0: 1.31 0.39 0.00 0.01 0.08 0.04 0.00 0.17 0.57 0.75
-2.8: 1.35 0.37 0.00 0.01 0.11 0.04 0.00 0.25 0.63 0.72
-2.6: 1.49 0.35 0.00 0.02 0.21 0.06 0.00 0.32 0.86 0.63
-2.4: 1.45 0.33 0.00 0.02 0.26 0.08 0.00 0.26 0.85 0.60
-2.2: 1.33 0.33 0.00 0.03 0.18 0.12 0.00 0.20 0.76 0.58
-2.0: 1.62 0.41 0.00 0.06 0.15 0.20 0.00 0.24 0.83 0.79
-1.8: 1.58 0.44 0.00 0.07 0.12 0.20 0.00 0.19 0.77 0.81
-1.6: 1.12 0.27 0.00 0.04 0.23 0.14 0.00 0.08 0.55 0.57
-1.4: 0.97 0.18 0.00 0.01 0.43 0.04 0.00 0.06 0.32 0.65
-1.2: 0.75 0.19 0.00 0.00 0.20 0.03 0.00 0.10 0.55 0.20
-1.0: 0.53 0.16 0.00 0.00 0.07 0.02 0.00 0.10 0.50 0.02
-0.8: 0.35 0.09 0.00 0.00 0.03 0.01 0.00 0.11 0.19 0.16
-0.6: 0.23 0.05 0.00 0.00 0.01 0.02 0.00 0.09 0.05 0.18
-0.4: 0.34 0.07 0.00 0.00 0.00 0.17 0.00 0.01 0.32 0.02
-0.2: 0.27 0.06 0.00 0.00 0.00 0.13 0.00 0.00 0.27 0.00
0.0: 0.10 0.02 0.00 0.00 0.00 0.05 0.00 0.00 0.10 0.00
0.2: 0.09 0.02 0.00 0.00 0.00 0.00 0.00 0.04 0.01 0.08
0.4: 0.17 0.03 0.00 0.00 0.00 0.00 0.00 0.09 0.00 0.17
0.6: 0.11 0.02 0.00 0.00 0.00 0.00 0.00 0.06 0.00 0.11
0.8: 0.01 0.00 0.00 0.00 0.00 0.00 0.00 0.00 0.00 0.01
1.6: 0.10 0.01 0.00 0.00 0.08 0.00 0.00 0.00 0.00 0.10
1.8: 0.46 0.04 0.00 0.00 0.34 0.00 0.00 0.00 0.00 0.46
2.0: 0.18 0.02 0.00 0.00 0.13 0.00 0.00 0.00 0.00 0.18
2.2: 0.01 0.00 0.00 0.00 0.01 0.00 0.00 0.00 0.00 0.01
3.0: 0.02 0.00 0.00 0.00 0.00 0.01 0.00 0.00 0.00 0.02
3.2: 0.18 0.00 0.01 0.00 0.00 0.12 0.00 0.00 0.00 0.18
3.4: 0.44 0.01 0.01 0.00 0.00 0.32 0.00 0.00 0.00 0.44
3.6: 0.40 0.01 0.00 0.00 0.00 0.30 0.00 0.00 0.00 0.40
3.8: 0.07 0.00 0.00 0.00 0.00 0.05 0.00 0.00 0.01 0.06
4.0: 0.08 0.01 0.02 0.00 0.00 0.02 0.00 0.00 0.05 0.03
4.2: 0.59 0.05 0.11 0.00 0.00 0.24 0.00 0.00 0.18 0.41
4.4: 0.70 0.07 0.14 0.00 0.00 0.26 0.00 0.00 0.20 0.50
4.6: 0.41 0.06 0.12 0.00 0.00 0.09 0.00 0.00 0.11 0.30
4.8: 0.07 0.01 0.02 0.00 0.00 0.01 0.00 0.00 0.01 0.06
5.0: 0.01 0.00 0.00 0.00 0.00 0.00 0.00 0.00 0.00 0.00
5.2: 0.02 0.00 0.00 0.00 0.00 0.00 0.00 0.00 0.02 0.00
5.4: 0.09 0.01 0.00 0.00 0.00 0.00 0.02 0.00 0.09 0.01
5.6: 0.19 0.02 0.00 0.00 0.00 0.00 0.03 0.00 0.15 0.04
5.8: 0.36 0.04 0.00 0.00 0.00 0.00 0.06 0.00 0.24 0.12
6.0: 0.42 0.05 0.00 0.00 0.00 0.00 0.06 0.00 0.28 0.14
6.2: 0.44 0.05 0.00 0.00 0.00 0.00 0.04 0.00 0.27 0.17
6.4: 0.37 0.03 0.00 0.00 0.00 0.00 0.02 0.00 0.16 0.21
6.6: 0.32 0.02 0.00 0.00 0.00 0.00 0.01 0.00 0.14 0.18
6.8: 0.41 0.02 0.00 0.00 0.00 0.00 0.00 0.00 0.21 0.20
7.0: 0.52 0.03 0.00 0.00 0.00 0.00 0.00 0.00 0.26 0.26
7.2: 0.55 0.03 0.00 0.00 0.00 0.00 0.00 0.00 0.24 0.31
7.4: 0.52 0.03 0.00 0.00 0.00 0.00 0.00 0.00 0.21 0.31
7.6: 0.45 0.03 0.00 0.00 0.00 0.00 0.00 0.00 0.17 0.28
7.8: 0.40 0.03 0.00 0.00 0.00 0.00 0.00 0.00 0.19 0.21
8.0: 0.39 0.03 0.00 0.00 0.00 0.00 0.00 0.00 0.20 0.18
8.2: 0.43 0.03 0.00 0.00 0.00 0.00 0.00 0.00 0.24 0.19
8.4: 0.55 0.03 0.00 0.01 0.00 0.01 0.00 0.00 0.32 0.22
8.6: 0.64 0.04 0.00 0.01 0.00 0.01 0.00 0.00 0.32 0.32
8.8: 0.60 0.03 0.00 0.01 0.00 0.01 0.00 0.00 0.29 0.31

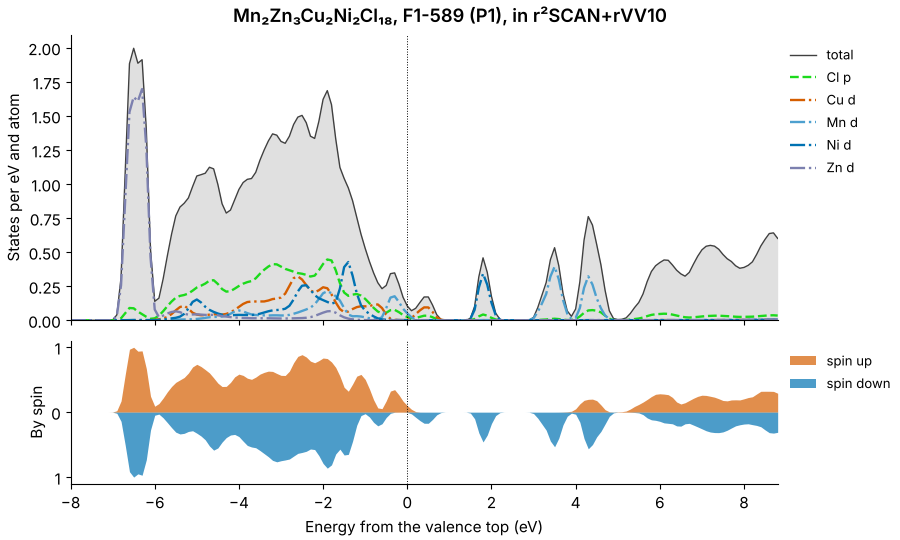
Density of states of F1-589, smeared by 0.1 eV. The gap on the k-mesh is 0.24 eV. The valence top has most weight on Mn d, and the conduction bottom on Cu d. No bands along a path were calculated for this cell of 54 atoms.

F1-SQS, a special quasirandom structure of polymorph F1, has 54 atoms in the cell that was calculated.
Relaxed:
P1; a 6.756, b 9.212, c 18.246, α 88.9, β 89.4, γ 82.7
Mn 0.329 0.684 0.997
Mn 0.006 0.002 0.337
Mn 0.155 0.841 0.166
Mn 0.670 0.349 0.997
Zn 0.174 0.820 0.502
Zn 0.320 0.656 0.333
Zn 0.484 0.503 0.169
Zn 0.162 0.834 0.831
Zn 0.843 0.149 0.503
Zn 0.500 0.486 0.502
Cu 0.671 0.315 0.667
Cu 0.504 0.513 0.832
Cu 0.832 0.162 0.829
Cu 0.665 0.328 0.334
Ni 0.005 0.981 0.666
Ni 0.343 0.656 0.668
Ni 0.990 0.014 0.998
Ni 0.825 0.176 0.166
Cl 0.692 0.060 0.609
Cl 0.811 0.441 0.883
Cl 0.652 0.579 0.725
Cl 0.854 0.898 0.773
Cl 0.991 0.776 0.946
Cl 0.500 0.726 0.557
Cl 0.025 0.738 0.614
Cl 0.134 0.094 0.885
Cl 0.989 0.224 0.720
Cl 0.196 0.577 0.779
Cl 0.341 0.434 0.937
Cl 0.822 0.394 0.564
Cl 0.352 0.411 0.617
Cl 0.478 0.777 0.886
Cl 0.324 0.900 0.717
Cl 0.533 0.232 0.772
Cl 0.678 0.098 0.939
Cl 0.168 0.060 0.558
Cl 0.164 0.592 0.110
Cl 0.339 0.892 0.390
Cl 0.144 0.092 0.220
Cl 0.317 0.427 0.276
Cl 0.519 0.246 0.443
Cl 0.991 0.248 0.056
Cl 0.508 0.261 0.113
Cl 0.660 0.556 0.387
Cl 0.486 0.746 0.223
Cl 0.666 0.103 0.279
Cl 0.848 0.904 0.448
Cl 0.309 0.935 0.052
Cl 0.825 0.943 0.108
Cl 0.009 0.236 0.398
Cl 0.812 0.408 0.226
Cl 0.995 0.756 0.280
Cl 0.177 0.575 0.448
Cl 0.653 0.591 0.060
Mn has 6 Cl at 2.44–2.59 Å; Zn has 6 Cl at 2.35–2.59 Å; Cu has 5 or 6 Cl at 2.27–2.75 Å (uncounted ones from 2.82); Ni has 6 Cl at 2.35–2.46 Å.
By those neighbours, the Mn polyhedra share edges with one another and form isolated groups; the Zn polyhedra share edges with one another and form isolated groups and chains; the Cu polyhedra share corners and edges with one another and form isolated groups; the Ni polyhedra share edges with one another and form isolated groups. All the bonds between cations and anions together form sheets.
Volume 20.86 Å³/atom. Energy +5.7 meV/atom above DFT's lowest, where the learned potential had +4.8 above its own lowest of these.
On the final k-mesh, 4×3×2, the largest force is 0.022 eV/Å.
The gap is 0.19 eV, and the smallest direct one 0.63 eV.
The valence top lies at k = (0.500, 0.333, 0.000) in the calculated cell's axes in the up spin, and is 66% Mn d and 32% Cl p. Its inverse masses along x, y and z are 0.03, 0.08 and 0.30 per electron mass.
The conduction bottom lies at k = (0.000, 0.333, 0.500) in the calculated cell's axes in the down spin, and is 74% Cu d and 24% Cl p. Its inverse masses along x, y and z are 0.03, 0.02 and 0.01 per electron mass.
The net moment's size is 32.00 μB for the 54 atoms, with Cl 0.00 to 0.15, Mn 4.38, Ni 1.60 and Cu 0.55 to 0.56 in the atoms' spheres.
The relaxation and the bands in r²SCAN+rVV10 took 13783 s on 60 CPU cores (Intel(R) Xeon(R) Processor), not counting earlier runs of it.

F2-1, one ordering of polymorph F2, has 54 atoms in the cell that was calculated.
Its relaxation, from the learned potential's structure, with the volume in Å³/atom, the pressure in GPa, the largest force in eV/Å and the energy in meV/atom above the last step's:
21.056 -0.06 0.086 +0.19
21.458 -0.36 0.084 +0.84
20.893 +0.15 0.041 +0.04
20.929 +0.18 0.009 0.00
Relaxed:
P1; a 7.109, b 9.317, c 17.815, α 99.6, β 97.6, γ 99.9
Mn 0.005 0.671 0.331
Mn 0.333 0.004 0.332
Mn 0.668 0.337 0.332
Mn 0.019 0.507 0.504
Zn 0.971 0.998 0.000
Zn 0.317 0.166 0.163
Zn 0.369 0.839 0.501
Zn 0.653 0.500 0.163
Zn 0.689 0.172 0.502
Zn 0.709 0.001 0.663
Cu 0.003 0.167 0.834
Cu 0.358 0.676 0.670
Cu 0.321 0.500 0.837
Cu 0.660 0.832 0.834
Ni 0.983 0.832 0.163
Ni 0.023 0.343 0.672
Ni 0.310 0.330 0.999
Ni 0.640 0.663 0.999
Cl 0.110 0.919 0.421
Cl 0.886 0.590 0.081
Cl 0.902 0.419 0.245
Cl 0.077 0.078 0.242
Cl 0.077 0.247 0.079
Cl 0.922 0.254 0.419
Cl 0.438 0.255 0.419
Cl 0.212 0.915 0.083
Cl 0.231 0.754 0.243
Cl 0.415 0.417 0.244
Cl 0.407 0.574 0.077
Cl 0.262 0.592 0.420
Cl 0.769 0.590 0.416
Cl 0.552 0.252 0.080
Cl 0.566 0.087 0.245
Cl 0.753 0.751 0.243
Cl 0.737 0.904 0.081
Cl 0.595 0.927 0.418
Cl 0.058 0.389 0.918
Cl 0.945 0.105 0.587
Cl 0.944 0.941 0.754
Cl 0.096 0.576 0.756
Cl 0.134 0.759 0.590
Cl 0.871 0.744 0.918
Cl 0.392 0.726 0.917
Cl 0.267 0.435 0.597
Cl 0.270 0.277 0.753
Cl 0.448 0.912 0.747
Cl 0.457 0.086 0.583
Cl 0.219 0.086 0.919
Cl 0.723 0.058 0.914
Cl 0.618 0.765 0.581
Cl 0.595 0.611 0.749
Cl 0.786 0.249 0.748
Cl 0.781 0.418 0.587
Cl 0.544 0.418 0.920
Mn has 6 Cl at 2.50–2.54 Å; Zn has 6 Cl at 2.36–2.65 Å; Cu has 5 or 6 Cl at 2.27–2.72 Å (uncounted ones from 2.75); Ni has 6 Cl at 2.35–2.45 Å.
By those neighbours, the Mn polyhedra share edges with one another and form chains; the Zn polyhedra share edges with one another and form isolated groups; the Cu polyhedra share corners and edges with one another and form isolated groups; the Ni polyhedra share edges with one another and form isolated groups. All the bonds between cations and anions together form sheets.

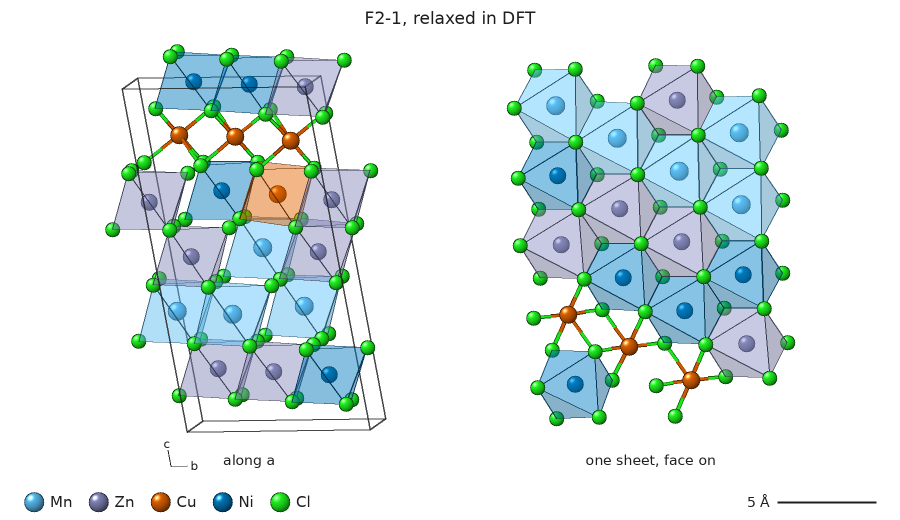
F2-1, relaxed in DFT, seen along a (left) and as one sheet, face on (right), with its conventional cell outlined. Polyhedra are drawn round Mn, Zn, Cu and Ni where four to nine neighbours enclose it.

Volume 20.93 Å³/atom. Energy 0.0 meV/atom above DFT's lowest, where the learned potential had +0.3 above its own lowest of these.
On the final k-mesh, 4×3×2, the largest force is 0.013 eV/Å.
The gap is 0.50 eV, and the smallest direct one 0.81 eV.
The valence top lies at k = (0.000, 0.000, 0.000) in the calculated cell's axes in the up spin, and is 65% Mn d and 35% Cl p. Its inverse masses along x, y and z are 0.16, 1.07 and 0.03 per electron mass.
The conduction bottom lies at k = (0.500, 0.333, 0.000) in the calculated cell's axes in the down spin, and is 74% Cu d and 24% Cl p. Its inverse masses along x, y and z are 0.02, 0.02 and -0.01 per electron mass.
The net moment's size is 32.00 μB for the 54 atoms, with Cl 0.00 to 0.14, Mn 4.38, Ni 1.60 and Cu 0.54 in the atoms' spheres.
The relaxation and the bands in r²SCAN+rVV10 took 10935 s on 60 CPU cores (Intel(R) Xeon(R) Processor).
The density of states per eV and atom, smeared by 0.1 eV, against the energy in eV from the valence top. An orbital's share counts only what lies in the atoms' spheres. Energies with no states are left out. Columns: total, Cl p, Mn d, Ni d, Cu s, Cu d, Zn s, Zn d, up, down.
-6.6: 0.12 0.01 0.00 0.00 0.00 0.00 0.00 0.10 0.07 0.05
-6.4: 1.66 0.08 0.00 0.00 0.00 0.00 0.01 1.36 0.88 0.78
-6.2: 2.25 0.09 0.00 0.00 0.00 0.00 0.01 1.86 1.11 1.14
-6.0: 1.44 0.03 0.00 0.00 0.00 0.00 0.00 1.28 0.68 0.76
-5.8: 0.15 0.01 0.00 0.00 0.00 0.00 0.00 0.10 0.09 0.06
-5.6: 0.32 0.07 0.00 0.01 0.01 0.01 0.02 0.05 0.22 0.10
-5.4: 0.57 0.12 0.00 0.01 0.01 0.03 0.04 0.06 0.34 0.24
-5.2: 0.79 0.17 0.00 0.02 0.02 0.10 0.03 0.06 0.51 0.28
-5.0: 0.93 0.20 0.01 0.08 0.02 0.10 0.02 0.05 0.65 0.28
-4.8: 1.13 0.26 0.01 0.15 0.01 0.04 0.01 0.05 0.81 0.33
-4.6: 1.15 0.29 0.02 0.10 0.01 0.03 0.01 0.04 0.62 0.53
-4.4: 1.04 0.27 0.02 0.06 0.00 0.04 0.00 0.04 0.48 0.56
-4.2: 0.88 0.23 0.04 0.05 0.00 0.04 0.00 0.03 0.46 0.42
-4.0: 0.86 0.23 0.07 0.04 0.00 0.06 0.00 0.02 0.50 0.36
-3.8: 0.93 0.25 0.07 0.04 0.00 0.09 0.00 0.02 0.55 0.39
-3.6: 0.99 0.27 0.04 0.04 0.00 0.13 0.00 0.02 0.51 0.48
-3.4: 1.09 0.31 0.03 0.04 0.00 0.14 0.00 0.02 0.53 0.56
-3.2: 1.19 0.35 0.03 0.05 0.00 0.14 0.00 0.02 0.57 0.62
-3.0: 1.34 0.40 0.04 0.07 0.00 0.15 0.00 0.02 0.61 0.74
-2.8: 1.38 0.42 0.04 0.08 0.00 0.17 0.00 0.02 0.63 0.75
-2.6: 1.43 0.39 0.04 0.10 0.00 0.26 0.00 0.02 0.65 0.78
-2.4: 1.54 0.37 0.06 0.20 0.00 0.32 0.00 0.02 0.84 0.70
-2.2: 1.43 0.33 0.09 0.24 0.00 0.25 0.00 0.02 0.84 0.59
-2.0: 1.36 0.31 0.13 0.21 0.00 0.23 0.00 0.03 0.73 0.62
-1.8: 1.56 0.38 0.25 0.15 0.00 0.21 0.00 0.05 0.87 0.68
-1.6: 1.45 0.39 0.21 0.12 0.00 0.17 0.00 0.06 0.81 0.64
-1.4: 1.12 0.29 0.10 0.21 0.00 0.11 0.00 0.04 0.51 0.61
-1.2: 0.99 0.19 0.02 0.44 0.00 0.08 0.00 0.02 0.29 0.70
-1.0: 0.79 0.20 0.01 0.22 0.00 0.11 0.00 0.01 0.55 0.24
-0.8: 0.50 0.15 0.01 0.07 0.00 0.10 0.00 0.00 0.48 0.02
-0.6: 0.37 0.10 0.01 0.03 0.00 0.12 0.00 0.00 0.21 0.15
-0.4: 0.30 0.07 0.06 0.01 0.00 0.09 0.00 0.00 0.12 0.18
-0.2: 0.43 0.10 0.21 0.00 0.00 0.01 0.00 0.00 0.41 0.02
0.0: 0.21 0.05 0.11 0.00 0.00 0.00 0.00 0.00 0.21 0.00
0.2: 0.01 0.00 0.00 0.00 0.00 0.00 0.00 0.00 0.01 0.00
0.4: 0.05 0.01 0.00 0.00 0.00 0.03 0.00 0.00 0.00 0.05
0.6: 0.17 0.03 0.00 0.00 0.00 0.09 0.00 0.00 0.00 0.17
0.8: 0.14 0.03 0.00 0.00 0.00 0.08 0.00 0.00 0.00 0.14
1.0: 0.02 0.00 0.00 0.00 0.00 0.01 0.00 0.00 0.00 0.02
1.8: 0.09 0.01 0.00 0.07 0.00 0.00 0.00 0.00 0.00 0.09
2.0: 0.43 0.04 0.00 0.32 0.00 0.00 0.00 0.00 0.00 0.43
2.2: 0.21 0.02 0.00 0.15 0.00 0.00 0.00 0.00 0.00 0.21
2.4: 0.02 0.00 0.00 0.01 0.00 0.00 0.00 0.00 0.00 0.02
3.0: 0.05 0.00 0.03 0.00 0.00 0.00 0.00 0.00 0.00 0.05
3.2: 0.17 0.00 0.11 0.00 0.00 0.00 0.00 0.00 0.00 0.17
3.4: 0.23 0.00 0.16 0.00 0.00 0.00 0.01 0.00 0.00 0.23
3.6: 0.31 0.01 0.23 0.00 0.00 0.00 0.01 0.00 0.00 0.31
3.8: 0.25 0.00 0.19 0.00 0.00 0.00 0.00 0.00 0.00 0.24
4.0: 0.12 0.00 0.09 0.00 0.00 0.00 0.01 0.00 0.02 0.10
4.2: 0.19 0.01 0.10 0.00 0.00 0.00 0.02 0.00 0.05 0.14
4.4: 0.57 0.04 0.29 0.00 0.00 0.00 0.07 0.00 0.12 0.45
4.6: 0.60 0.07 0.17 0.00 0.00 0.00 0.15 0.00 0.23 0.37
4.8: 0.39 0.06 0.05 0.00 0.00 0.00 0.13 0.00 0.13 0.26
5.0: 0.10 0.02 0.01 0.00 0.00 0.00 0.03 0.00 0.01 0.09
5.2: 0.01 0.00 0.00 0.00 0.00 0.00 0.00 0.00 0.01 0.00
5.4: 0.03 0.00 0.00 0.00 0.00 0.00 0.00 0.00 0.03 0.00
5.6: 0.09 0.01 0.00 0.00 0.01 0.00 0.00 0.00 0.08 0.01
5.8: 0.19 0.02 0.00 0.00 0.03 0.00 0.00 0.00 0.15 0.04
6.0: 0.33 0.04 0.00 0.00 0.05 0.00 0.00 0.00 0.21 0.11
6.2: 0.43 0.05 0.00 0.00 0.06 0.00 0.00 0.00 0.30 0.13
6.4: 0.45 0.05 0.00 0.00 0.05 0.00 0.00 0.00 0.26 0.18
6.6: 0.37 0.03 0.00 0.00 0.02 0.00 0.00 0.00 0.17 0.19
6.8: 0.34 0.02 0.00 0.00 0.01 0.00 0.00 0.00 0.14 0.20
7.0: 0.40 0.02 0.00 0.00 0.00 0.00 0.00 0.00 0.20 0.20
7.2: 0.47 0.03 0.00 0.00 0.00 0.00 0.00 0.00 0.22 0.25
7.4: 0.50 0.03 0.00 0.00 0.00 0.00 0.00 0.00 0.21 0.29
7.6: 0.53 0.03 0.00 0.00 0.00 0.00 0.00 0.00 0.23 0.30
7.8: 0.53 0.03 0.00 0.00 0.00 0.00 0.00 0.00 0.23 0.30
8.0: 0.47 0.03 0.00 0.00 0.00 0.00 0.00 0.00 0.24 0.23
8.2: 0.49 0.03 0.00 0.00 0.00 0.00 0.00 0.00 0.25 0.24
8.4: 0.56 0.03 0.00 0.00 0.00 0.00 0.00 0.00 0.32 0.23
8.6: 0.64 0.04 0.01 0.00 0.00 0.00 0.00 0.01 0.36 0.28
8.8: 0.65 0.04 0.01 0.00 0.00 0.01 0.00 0.01 0.31 0.34
9.0: 0.62 0.04 0.01 0.00 0.00 0.00 0.00 0.01 0.30 0.32

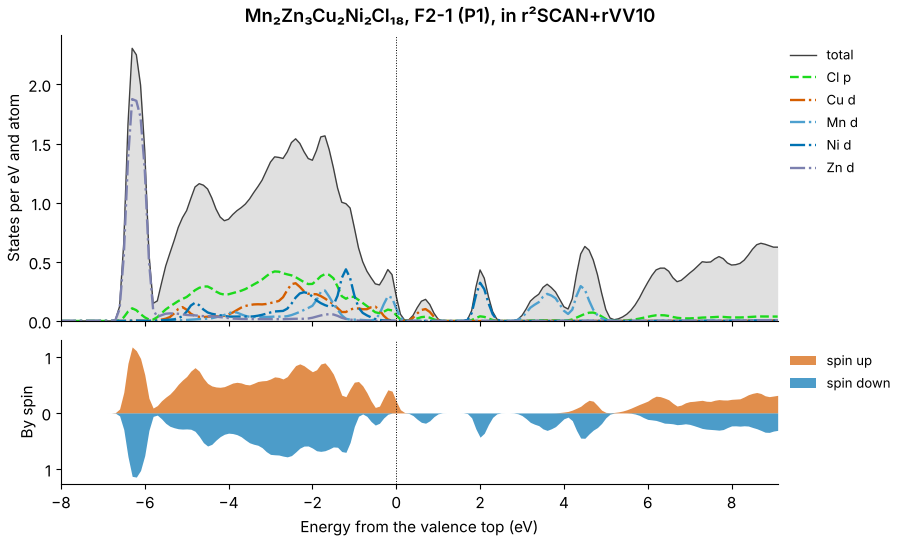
Density of states of F2-1, smeared by 0.1 eV. The gap on the k-mesh is 0.50 eV. The valence top has most weight on Mn d, and the conduction bottom on Cu d. No bands along a path were calculated for this cell of 54 atoms.

F2-932, an ordering of polymorph F2, has 54 atoms in the cell that was calculated.
Relaxed:
P1; a 7.104, b 9.307, c 17.865, α 99.4, β 98.0, γ 99.8
Mn 0.671 0.669 0.999
Mn 0.669 0.842 0.830
Mn 0.336 0.166 0.166
Mn 0.672 0.500 0.168
Zn 0.678 0.333 0.333
Zn 0.993 0.505 0.504
Zn 0.991 0.836 0.170
Zn 0.996 0.334 0.666
Zn 0.347 0.501 0.829
Zn 0.671 0.163 0.497
Cu 0.342 0.002 0.335
Cu 0.338 0.333 0.993
Cu 0.000 0.005 0.002
Cu 0.323 0.835 0.503
Ni 0.004 0.673 0.339
Ni 0.009 0.171 0.831
Ni 0.326 0.669 0.666
Ni 0.664 0.002 0.665
Cl 0.087 0.905 0.424
Cl 0.920 0.587 0.089
Cl 0.927 0.430 0.259
Cl 0.105 0.077 0.256
Cl 0.070 0.231 0.081
Cl 0.918 0.259 0.423
Cl 0.427 0.242 0.410
Cl 0.226 0.914 0.084
Cl 0.241 0.762 0.261
Cl 0.428 0.420 0.249
Cl 0.412 0.565 0.074
Cl 0.243 0.599 0.425
Cl 0.761 0.581 0.413
Cl 0.565 0.252 0.076
Cl 0.601 0.098 0.248
Cl 0.767 0.751 0.254
Cl 0.745 0.909 0.089
Cl 0.578 0.929 0.411
Cl 0.107 0.412 0.912
Cl 0.898 0.080 0.587
Cl 0.911 0.931 0.749
Cl 0.099 0.583 0.747
Cl 0.074 0.738 0.589
Cl 0.928 0.774 0.923
Cl 0.425 0.754 0.910
Cl 0.239 0.424 0.588
Cl 0.237 0.252 0.750
Cl 0.423 0.919 0.740
Cl 0.422 0.072 0.578
Cl 0.259 0.105 0.914
Cl 0.785 0.094 0.915
Cl 0.555 0.758 0.585
Cl 0.573 0.591 0.745
Cl 0.762 0.243 0.747
Cl 0.748 0.407 0.581
Cl 0.599 0.431 0.909
Mn has 6 Cl at 2.45–2.58 Å; Zn has 6 Cl at 2.37–2.55 Å; Cu has 5 or 6 Cl at 2.27–2.74 Å (uncounted ones from 2.76); Ni has 6 Cl at 2.35–2.45 Å.
By those neighbours, the Mn polyhedra share edges with one another and form isolated groups; the Zn polyhedra share edges with one another and form isolated groups; the Cu polyhedra share corners and edges with one another and form isolated groups; the Ni polyhedra share edges with one another and form isolated groups. All the bonds between cations and anions together form sheets.
Volume 20.95 Å³/atom. Energy +4.2 meV/atom above DFT's lowest, where the learned potential had +3.9 above its own lowest of these.
On the final k-mesh, 5×4×2, the largest force is 0.034 eV/Å.
The gap is 0.26 eV, and the smallest direct one 0.79 eV.
The valence top lies at k = (0.000, 0.000, 0.000) in the calculated cell's axes in the up spin, and is 67% Mn d and 32% Cl p. Its inverse masses along x, y and z are 0.21, 0.16 and 0.16 per electron mass.
The conduction bottom lies at k = (0.000, 0.000, 0.000) in the calculated cell's axes in the down spin, and is 74% Cu d and 24% Cl p. Its inverse masses along x, y and z are 0.08, 0.05 and 0.00 per electron mass.
The net moment's size is 31.95 μB for the 54 atoms, with Cl 0.00 to 0.14, Ni 1.60, Cu 0.55 and Mn 4.37 to 4.38 in the atoms' spheres.
The relaxation and the bands in r²SCAN+rVV10 took 24978 s on 60 CPU cores (Intel(R) Xeon(R) Processor), not counting earlier runs of it.

F3-1073, an ordering of polymorph F3, has 54 atoms in the cell that was calculated.
The relaxation didn't finish. Its last structure:
P1; a 10.437, b 10.720, c 12.634, α 66.7, β 74.2, γ 60.9
Mn 0.974 0.552 0.253
Mn 0.307 0.553 0.254
Mn 0.028 0.772 0.756
Mn 0.369 0.447 0.744
Zn 0.646 0.222 0.250
Zn 0.694 0.779 0.748
Zn 0.968 0.219 0.252
Zn 0.634 0.899 0.241
Zn 0.027 0.106 0.758
Zn 0.031 0.441 0.749
Cu 0.695 0.454 0.742
Cu 0.697 0.106 0.753
Cu 0.974 0.892 0.246
Cu 0.637 0.562 0.248
Ni 0.306 0.896 0.246
Ni 0.363 0.787 0.746
Ni 0.363 0.111 0.750
Ni 0.307 0.220 0.249
Cl 0.925 0.380 0.636
Cl 0.076 0.274 0.367
Cl 0.216 0.483 0.130
Cl 0.793 0.152 0.871
Cl 0.935 0.708 0.630
Cl 0.074 0.600 0.379
Cl 0.201 0.836 0.135
Cl 0.788 0.499 0.861
Cl 0.922 0.051 0.637
Cl 0.072 0.943 0.362
Cl 0.209 0.160 0.135
Cl 0.792 0.814 0.877
Cl 0.606 0.403 0.625
Cl 0.741 0.271 0.373
Cl 0.866 0.499 0.134
Cl 0.469 0.168 0.863
Cl 0.587 0.746 0.625
Cl 0.725 0.623 0.363
Cl 0.882 0.832 0.133
Cl 0.469 0.520 0.859
Cl 0.600 0.058 0.637
Cl 0.749 0.944 0.360
Cl 0.870 0.179 0.124
Cl 0.452 0.850 0.863
Cl 0.269 0.373 0.630
Cl 0.409 0.273 0.367
Cl 0.547 0.504 0.135
Cl 0.131 0.172 0.867
Cl 0.267 0.727 0.629
Cl 0.408 0.631 0.362
Cl 0.530 0.851 0.125
Cl 0.130 0.494 0.871
Cl 0.262 0.052 0.636
Cl 0.398 0.959 0.362
Cl 0.539 0.170 0.131
Cl 0.136 0.834 0.870
Mn has 6 Cl at 2.44–2.60 Å; Zn has 6 Cl at 2.36–2.58 Å; Cu has 5 or 6 Cl at 2.28–2.73 Å (uncounted ones from 2.77); Ni has 6 Cl at 2.36–2.45 Å.
By those neighbours, the Mn polyhedra share edges with one another and form isolated groups; the Zn polyhedra share edges with one another and form isolated groups; the Cu polyhedra share corners with one another and form isolated groups; the Ni polyhedra share edges with one another and form isolated groups. All the bonds between cations and anions together form sheets.
Volume 20.91 Å³/atom. Energy +5.8 meV/atom above DFT's lowest, where the learned potential had +4.7 above its own lowest of these.
On the final k-mesh, 3×3×2, the largest force is 0.097 eV/Å.
The gap is 0.21 eV, and the smallest direct one 0.82 eV.
The valence top lies at k = (0.000, 0.000, 0.500) in the calculated cell's axes in the up spin, and is 65% Mn d and 34% Cl p. Its inverse masses along x, y and z are 0.07, 0.03 and 0.01 per electron mass.
The conduction bottom lies at k = (0.333, 0.333, 0.000) in the calculated cell's axes in the down spin, and is 75% Cu d and 23% Cl p. Its inverse masses along x, y and z are 0.16, 0.02 and 0.05 per electron mass.
The net moment's size is 31.86 μB for the 54 atoms, with Cl 0.00 to 0.12, Ni 1.60, Mn 4.35 to 4.37 and Cu 0.55 in the atoms' spheres.
The relaxation and the bands in r²SCAN+rVV10 took 7850 s on 60 CPU cores (Intel(R) Xeon(R) Processor), not counting earlier runs of it.
